# Permittivity and Born charges: Zr5Se4Xe12N24Cl12, polymorph S41

The nominal charges in Zr5Se4Xe12N24Cl12 are Zr +4, Se +4, Xe +4, N -3 and Cl -1.

## The electrons' response

A steady field polarises the electrons while the nuclei stay where they are. Density-functional perturbation theory gives that response, local fields included, here in r²SCAN in our DFT code, starting from a mesh of 2×2×2 k-points. The cell is the one that was relaxed for the vibrations, in r²SCAN+rVV10, and the axes are its Cartesian ones. The gap in this run is 2.13 eV.

It returned the following, as our script lays it out, with the sites numbered from 0 in the order N1, N2, N3, N4, N5, N6, N7, N8, N9, N10, N11, N12, N13, N14, N15, N16, N17, N18, N19, N20, N21, N22, N23, N24, Cl1, Cl2, Cl3, Cl4, Cl5, Cl6, Cl7, Cl8, Cl9, Cl10, Cl11, Cl12, Se1, Se2, Se3, Se4, Zr1, Zr2, Zr3, Zr4, Zr5, Xe1, Xe2, Xe3, Xe4, Xe5, Xe6, Xe7, Xe8, Xe9, Xe10, Xe11, Xe12.

```
  ε∞ (high-frequency dielectric tensor):
        2.757450     0.042841    -0.023576
        0.042841     2.537712     0.031764
       -0.023576     0.031764     2.351477
  Born effective charges Z* (e; rows j = field, columns β = displacement):
    site 0:
          0.118861    -0.066195    -0.050527
          0.042385     0.086486    -0.007972
          0.049996     0.018671     0.027813
    site 1:
          0.017571    -0.032438    -0.023475
          0.013711    -0.008518     0.009898
          0.034627     0.000447    -0.028923
    site 2:
         -0.030947    -0.003535     0.020972
         -0.017735    -0.002598    -0.003700
          0.043342     0.022754     0.020890
    site 3:
         -0.008398     0.006222    -0.003198
         -0.016349    -0.011944    -0.033175
          0.045656     0.029463     0.023714
    site 4:
         -0.008421     0.015481     0.016923
         -0.029435    -0.034796     0.012272
         -0.011684     0.040688    -0.006572
    site 5:
         -0.037586     0.006747    -0.003171
         -0.003645    -0.003987     0.002208
         -0.000272     0.004716    -0.014661
    site 6:
         -0.013160     0.014036    -0.006061
          0.000962    -0.021657    -0.027757
         -0.036091    -0.024967     0.009722
    site 7:
         -0.316331    -0.200496    -0.173500
         -0.163289    -0.140947    -0.108850
         -0.144200    -0.132569    -0.023710
    site 8:
         -0.044177     0.004368    -0.015241
          0.007885    -0.000263     0.020071
          0.023456    -0.013111     0.012333
    site 9:
          0.003575    -0.019811    -0.021773
          0.000548    -0.008640     0.013132
          0.000618    -0.007470    -0.017402
    site 10:
         -0.032829    -0.018931    -0.015401
          0.006505     0.003069    -0.016112
         -0.003123     0.026124    -0.036372
    site 11:
         -0.004121    -0.020891    -0.003235
         -0.020180     0.000294    -0.022881
         -0.015304     0.025113    -0.012228
    site 12:
         -0.023270     0.014414     0.010669
          0.013213    -0.015256     0.016261
          0.018509    -0.018354    -0.001073
    site 13:
         -0.000464     0.004929     0.010819
         -0.007697    -0.011697    -0.023582
         -0.030368     0.009106     0.004503
    site 14:
         -0.052392     0.021029     0.009512
         -0.005312     0.001668    -0.011874
         -0.018931    -0.003206    -0.001339
    site 15:
          0.006240     0.028952     0.010446
          0.005765    -0.006524     0.018216
          0.000221    -0.024326     0.009592
    site 16:
         -0.000976     0.006461     0.016328
          0.018588    -0.013739     0.032211
          0.046535     0.015939    -0.041935
    site 17:
          0.030036    -0.005257    -0.002353
          0.005157    -0.013897     0.004368
         -0.004850     0.003824    -0.005992
    site 18:
         -0.039942    -0.019920    -0.015188
          0.018745     0.003398     0.000580
          0.012948    -0.026467    -0.004184
    site 19:
          0.129346    -0.049035    -0.049229
          0.035750     0.089997    -0.007822
          0.050939     0.036271     0.017547
    site 20:
         -0.061902     0.029048     0.024498
         -0.019081     0.010678    -0.011199
         -0.039530    -0.011451    -0.003887
    site 21:
          0.021159    -0.001116    -0.012813
          0.018810     0.006261     0.023739
         -0.044573    -0.001650    -0.028699
    site 22:
          0.017725    -0.018806     0.012886
          0.007341    -0.019881     0.044963
         -0.036588    -0.020275    -0.037527
    site 23:
         -0.301064    -0.177474    -0.171707
         -0.168716    -0.145587    -0.113140
         -0.155387    -0.128941    -0.038088
    site 24:
         -0.759580    -0.350181    -0.190571
         -0.320489    -1.742665     0.135691
         -0.201730     0.141880    -0.591669
    site 25:
         -0.768836    -0.294746    -0.242449
         -0.304310    -1.728650     0.153347
         -0.188564     0.126475    -0.587587
    site 26:
         -1.158462     0.125026     0.635386
          0.192563    -0.564949    -0.171256
          0.586548    -0.117930    -0.690625
    site 27:
         -0.329147     0.117940    -0.155465
          0.245126    -1.416274     1.027119
         -0.148103     0.584000    -0.931436
    site 28:
         -0.379398     0.107277    -0.159533
          0.230290    -1.386251     1.027774
         -0.141639     0.547297    -0.884487
    site 29:
         -0.974274    -0.389884    -0.471541
         -0.545975    -0.965025    -0.502744
         -0.474936    -0.320786    -0.634686
    site 30:
         -0.983129    -0.415121    -0.473774
         -0.615962    -1.025319    -0.540890
         -0.481500    -0.325564    -0.626705
    site 31:
         -0.876435     0.246972     0.389800
          0.422034    -1.313714     0.254659
          0.213519     0.191593    -0.502046
    site 32:
         -2.628395     1.010225    -0.111758
          0.516540    -0.608668     0.219669
          0.058357     0.241335    -0.590267
    site 33:
         -0.825688     0.276938     0.339223
          0.440766    -1.330006     0.247659
          0.214150     0.212852    -0.531033
    site 34:
         -1.208541     0.139355     0.616582
          0.205044    -0.560077    -0.163524
          0.552884    -0.122734    -0.672847
    site 35:
         -2.635513     1.005817    -0.109873
          0.517852    -0.632430     0.231436
          0.058084     0.239344    -0.584233
    site 36:
         -2.618249    -0.471482     0.104647
         -0.467151    -0.676909    -0.298363
          0.138894    -0.283269    -0.553804
    site 37:
         -1.973970    -0.160545     0.045736
         -0.024587    -1.561109    -0.126747
          0.076303    -0.108490    -0.593109
    site 38:
         -2.570625    -0.452432     0.124077
         -0.460536    -0.667042    -0.293587
          0.132324    -0.288896    -0.591670
    site 39:
         -1.928356    -0.184194     0.041041
         -0.028793    -1.561433    -0.146820
          0.078860    -0.134241    -0.593081
    site 40:
          3.091745     0.133272     0.037470
          0.022282     4.453637    -0.153157
         -0.007793    -0.004292     2.590071
    site 41:
          5.593246    -0.491023     0.323303
         -0.501077     2.773337     0.008568
         -0.008459    -0.122860     1.799124
    site 42:
          5.716590    -0.423137     0.292401
         -0.442909     2.739324     0.018764
         -0.057937    -0.117908     1.743689
    site 43:
          3.215023     0.107020     0.040714
         -0.040673     4.329351    -0.197477
          0.002193     0.056826     2.503571
    site 44:
          5.429452     0.877434    -0.695609
          1.228369     3.584716    -0.523147
         -0.248791    -0.229129     1.649115
    site 45:
         -0.005026     0.002968     0.015151
          0.003986     0.015229    -0.018753
          0.016840    -0.013099    -0.018873
    site 46:
          0.016702     0.007371     0.014684
          0.004540     0.010433     0.004479
          0.016611     0.001771     0.033560
    site 47:
          0.037999    -0.010600    -0.016526
         -0.009293     0.006702    -0.003247
         -0.013523     0.001477     0.011782
    site 48:
          0.011028    -0.003956     0.009806
          0.005588     0.012693    -0.003783
          0.010510     0.001979    -0.031423
    site 49:
          0.007992     0.010346    -0.007917
          0.010665     0.006759     0.010937
         -0.007244     0.017018    -0.009802
    site 50:
          0.035818    -0.016631    -0.003584
         -0.014220     0.008797    -0.007128
         -0.002273    -0.006113     0.024685
    site 51:
          0.002115     0.006694     0.005124
          0.008109    -0.003387    -0.002177
          0.007925    -0.003155     0.035734
    site 52:
          0.013229    -0.002815     0.009473
          0.005044     0.008394     0.002145
          0.012779     0.006495    -0.026187
    site 53:
          0.048952    -0.014007     0.020322
         -0.013544     0.023732     0.006494
          0.013278     0.010593     0.018521
    site 54:
          0.011577    -0.001035     0.003992
         -0.003246     0.007838     0.011955
          0.003792     0.006939     0.027165
    site 55:
          0.004438    -0.004271     0.011580
         -0.004330     0.016455    -0.021408
          0.012165    -0.014581    -0.037859
    site 56:
          0.019185    -0.006376    -0.008091
         -0.005633     0.004586     0.003658
         -0.009473     0.004845     0.022890
  Z* charge neutrality: 0.01013175 e pre-enforcement
  ε∞ is read to err by 0.004469, Z* by 0.002767 e
```

This build chooses its own k-points for the field. Its relative estimates, times the values, put the error of ε∞ at 0.00447 and that of the charges at 0.00277 e.

The principal values of the electronic permittivity ε∞ are 2.344, 2.536 and 2.766, with a mean of 2.549. Their square roots, 1.531, 1.593 and 1.663, are the refractive indices well below the gap and above the vibrations.

## Born charges

A Born charge Z*(αβ) is the dipole along α that appears for each Å that the atom moves along β, which is also the force along β in a field along α. The charges have to sum to zero over the cell. Our DFT code's raw ones missed that by 0.01 e, which it took off itself. The printed tensors come to the following in e, for one atom of each site:

| Site | Atoms | Mean | Principal values of the symmetric part |
| --- | --- | --- | --- |
| N1 | 1 | 0.078 | 0.03 0.08 0.12 |
| N2 | 1 | -0.007 | -0.03 -0.01 0.02 |
| N3 | 1 | -0.004 | -0.05 0.00 0.04 |
| N4 | 1 | 0.001 | -0.02 -0.01 0.03 |
| N5 | 1 | -0.017 | -0.05 -0.01 0.01 |
| N6 | 1 | -0.019 | -0.04 -0.02 0.00 |
| N7 | 1 | -0.008 | -0.04 -0.02 0.03 |
| N8 | 1 | -0.160 | -0.51 -0.03 0.06 |
| N9 | 1 | -0.011 | -0.05 0.00 0.01 |
| N10 | 1 | -0.007 | -0.02 -0.01 0.01 |
| N11 | 1 | -0.022 | -0.04 -0.03 0.01 |
| N12 | 1 | -0.005 | -0.03 -0.01 0.02 |
| N13 | 1 | -0.013 | -0.04 -0.01 0.01 |
| N14 | 1 | -0.003 | -0.02 0.00 0.01 |
| N15 | 1 | -0.017 | -0.05 -0.01 0.01 |
| N16 | 1 | 0.003 | -0.02 0.01 0.02 |
| N17 | 1 | -0.019 | -0.06 -0.02 0.03 |
| N18 | 1 | 0.003 | -0.02 0.00 0.03 |
| N19 | 1 | -0.014 | -0.04 -0.01 0.01 |
| N20 | 1 | 0.079 | 0.01 0.09 0.13 |
| N21 | 1 | -0.018 | -0.06 -0.01 0.02 |
| N22 | 1 | 0.000 | -0.05 0.01 0.03 |
| N23 | 1 | -0.013 | -0.04 -0.02 0.02 |
| N24 | 1 | -0.162 | -0.50 -0.04 0.05 |
| Cl1 | 1 | -1.031 | -1.85 -0.85 -0.39 |
| Cl2 | 1 | -1.028 | -1.82 -0.88 -0.38 |
| Cl3 | 1 | -0.805 | -1.62 -0.53 -0.27 |
| Cl4 | 1 | -0.892 | -2.05 -0.34 -0.29 |
| Cl5 | 1 | -0.883 | -1.99 -0.36 -0.30 |
| Cl6 | 1 | -0.858 | -1.78 -0.51 -0.29 |
| Cl7 | 1 | -0.878 | -1.86 -0.50 -0.28 |
| Cl8 | 1 | -0.897 | -1.50 -0.98 -0.21 |
| Cl9 | 1 | -1.276 | -2.89 -0.71 -0.23 |
| Cl10 | 1 | -0.896 | -1.52 -0.94 -0.23 |
| Cl11 | 1 | -0.814 | -1.63 -0.52 -0.29 |
| Cl12 | 1 | -1.284 | -2.90 -0.72 -0.24 |
| Se1 | 1 | -1.283 | -2.73 -0.87 -0.25 |
| Se2 | 1 | -1.376 | -1.99 -1.56 -0.58 |
| Se3 | 1 | -1.276 | -2.68 -0.89 -0.26 |
| Se4 | 1 | -1.361 | -1.96 -1.56 -0.57 |
| Zr1 | 1 | 3.378 | 2.59 3.09 4.46 |
| Zr2 | 1 | 3.389 | 1.79 2.69 5.68 |
| Zr3 | 1 | 3.400 | 1.74 2.68 5.78 |
| Zr4 | 1 | 3.349 | 2.50 3.21 4.33 |
| Zr5 | 1 | 3.554 | 1.56 3.12 5.99 |
| Xe1 | 1 | -0.003 | -0.03 0.00 0.02 |
| Xe2 | 1 | 0.020 | 0.00 0.01 0.04 |
| Xe3 | 1 | 0.019 | 0.00 0.01 0.05 |
| Xe4 | 1 | -0.003 | -0.03 0.01 0.01 |
| Xe5 | 1 | 0.002 | -0.02 0.01 0.02 |
| Xe6 | 1 | 0.023 | 0.00 0.03 0.04 |
| Xe7 | 1 | 0.011 | -0.01 0.01 0.04 |
| Xe8 | 1 | -0.002 | -0.03 0.01 0.02 |
| Xe9 | 1 | 0.030 | 0.00 0.03 0.06 |
| Xe10 | 1 | 0.016 | 0.00 0.01 0.03 |
| Xe11 | 1 | -0.006 | -0.05 0.00 0.02 |
| Xe12 | 1 | 0.016 | 0.00 0.01 0.03 |

The mean Born charges are -0.01 on N (nominally -3), -0.96 on Cl (nominally -1), -1.32 on Se (nominally +4), +3.41 on Zr (nominally +4) and +0.01 on Xe (nominally +4). A Born charge differs from the ion's own charge because electrons shift along the bonds as their lengths change. The nominal charges are only those assumed for the formula, and needn't be the ions' own.

## The lattice's part

In a slow field the ions move too, along the modes that were calculated for the vibrations at Γ. A mode with the mass-weighted eigenvector e has the dipole p(α) = Σ Z*(αβ) e(β)/√m, summed over the atoms, and adds 4π(e²/4πε₀) p(α) p(β)/(V ω²) to the permittivity, where e²/4πε₀ = 14.400 eV Å.

For the mode that adds most, at 187 cm⁻¹ (A), |p|² is 0.82199 e²/amu, ω² is 0.12926 eV/Å²/amu and V is 1800.96 Å³. So it adds 4π × 14.400 × 0.82199/(1800.96 × 0.12926) = 0.639 to the trace, or 0.213 to the mean. All the real modes that carry a dipole follow.

| cm⁻¹ | Symmetry | Dipole p (e/√amu) | Δε xx | yy | zz | yz | xz | xy | Mean |
| --- | --- | --- | --- | --- | --- | --- | --- | --- | --- |
| 18.3 | A | 0.0015 0.0015 -0.0006 | 0.000 | 0.000 | 0.000 | 0.000 | 0.000 | 0.000 | 0.000 |
| 19.8 | A | -0.0009 -0.0011 0.0022 | 0.000 | 0.000 | 0.000 | 0.000 | 0.000 | 0.000 | 0.000 |
| 21.0 | A | 0.0023 0.0024 0.0021 | 0.000 | 0.000 | 0.000 | 0.000 | 0.000 | 0.000 | 0.000 |
| 21.7 | A | 0.0012 -0.0025 -0.0007 | 0.000 | 0.000 | 0.000 | 0.000 | 0.000 | 0.000 | 0.000 |
| 23.3 | A | 0.0020 -0.0034 -0.0076 | 0.000 | 0.001 | 0.003 | 0.001 | -0.001 | 0.000 | 0.001 |
| 24.9 | A | -0.0001 0.0025 -0.0022 | 0.000 | 0.000 | 0.000 | 0.000 | 0.000 | 0.000 | 0.000 |
| 25.8 | A | 0.0000 0.0033 0.0008 | 0.000 | 0.000 | 0.000 | 0.000 | 0.000 | 0.000 | 0.000 |
| 26.6 | A | 0.0021 0.0072 0.0023 | 0.000 | 0.002 | 0.000 | 0.001 | 0.000 | 0.001 | 0.001 |
| 27.7 | A | -0.0020 -0.0044 -0.0016 | 0.000 | 0.001 | 0.000 | 0.000 | 0.000 | 0.000 | 0.000 |
| 28.2 | A | 0.0007 0.0030 -0.0064 | 0.000 | 0.000 | 0.001 | -0.001 | 0.000 | 0.000 | 0.001 |
| 29.0 | A | 0.0024 -0.0039 0.0060 | 0.000 | 0.000 | 0.001 | -0.001 | 0.000 | 0.000 | 0.001 |
| 29.8 | A | -0.0022 -0.0020 -0.0051 | 0.000 | 0.000 | 0.001 | 0.000 | 0.000 | 0.000 | 0.000 |
| 30.3 | A | 0.0023 -0.0056 0.0050 | 0.000 | 0.001 | 0.001 | -0.001 | 0.000 | 0.000 | 0.001 |
| 30.9 | A | 0.0019 0.0044 -0.0018 | 0.000 | 0.001 | 0.000 | 0.000 | 0.000 | 0.000 | 0.000 |
| 31.7 | A | -0.0004 0.0032 0.0030 | 0.000 | 0.000 | 0.000 | 0.000 | 0.000 | 0.000 | 0.000 |
| 32.2 | A | -0.0065 -0.0050 -0.0022 | 0.001 | 0.001 | 0.000 | 0.000 | 0.000 | 0.001 | 0.001 |
| 33.0 | A | -0.0019 -0.0034 0.0144 | 0.000 | 0.000 | 0.005 | -0.001 | -0.001 | 0.000 | 0.002 |
| 33.6 | A | 0.0039 0.0025 0.0016 | 0.000 | 0.000 | 0.000 | 0.000 | 0.000 | 0.000 | 0.000 |
| 34.2 | A | 0.0013 0.0052 0.0008 | 0.000 | 0.001 | 0.000 | 0.000 | 0.000 | 0.000 | 0.000 |
| 35.3 | A | -0.0036 -0.0019 -0.0049 | 0.000 | 0.000 | 0.001 | 0.000 | 0.000 | 0.000 | 0.000 |
| 35.8 | A | 0.0005 -0.0065 -0.0048 | 0.000 | 0.001 | 0.000 | 0.001 | 0.000 | 0.000 | 0.000 |
| 36.0 | A | 0.0031 0.0057 -0.0023 | 0.000 | 0.001 | 0.000 | 0.000 | 0.000 | 0.000 | 0.000 |
| 36.6 | A | 0.0030 0.0014 -0.0065 | 0.000 | 0.000 | 0.001 | 0.000 | 0.000 | 0.000 | 0.000 |
| 37.7 | A | 0.0059 0.0085 0.0109 | 0.001 | 0.001 | 0.002 | 0.002 | 0.001 | 0.001 | 0.001 |
| 38.4 | A | 0.0161 0.0086 -0.0068 | 0.005 | 0.001 | 0.001 | -0.001 | -0.002 | 0.003 | 0.002 |
| 39.3 | A | 0.0030 0.0042 -0.0090 | 0.000 | 0.000 | 0.001 | -0.001 | 0.000 | 0.000 | 0.001 |
| 39.9 | A | 0.0033 0.0020 -0.0006 | 0.000 | 0.000 | 0.000 | 0.000 | 0.000 | 0.000 | 0.000 |
| 40.3 | A | 0.0076 -0.0035 -0.0077 | 0.001 | 0.000 | 0.001 | 0.000 | -0.001 | 0.000 | 0.001 |
| 41.4 | A | 0.0137 0.0009 -0.0120 | 0.003 | 0.000 | 0.002 | 0.000 | -0.003 | 0.000 | 0.002 |
| 41.6 | A | 0.0041 -0.0012 0.0037 | 0.000 | 0.000 | 0.000 | 0.000 | 0.000 | 0.000 | 0.000 |
| 42.6 | A | 0.0039 -0.0044 0.0078 | 0.000 | 0.000 | 0.001 | -0.001 | 0.000 | 0.000 | 0.000 |
| 42.9 | A | 0.0203 0.0025 0.0057 | 0.006 | 0.000 | 0.000 | 0.000 | 0.002 | 0.001 | 0.002 |
| 43.7 | A | -0.0012 0.0009 -0.0020 | 0.000 | 0.000 | 0.000 | 0.000 | 0.000 | 0.000 | 0.000 |
| 44.1 | A | -0.0040 0.0016 -0.0166 | 0.000 | 0.000 | 0.004 | 0.000 | 0.001 | 0.000 | 0.001 |
| 44.5 | A | 0.0037 0.0020 0.0040 | 0.000 | 0.000 | 0.000 | 0.000 | 0.000 | 0.000 | 0.000 |
| 45.3 | A | -0.0161 -0.0030 0.0039 | 0.003 | 0.000 | 0.000 | 0.000 | -0.001 | 0.001 | 0.001 |
| 45.6 | A | 0.0080 0.0034 -0.0052 | 0.001 | 0.000 | 0.000 | 0.000 | -0.001 | 0.000 | 0.000 |
| 46.3 | A | 0.0021 0.0018 -0.0002 | 0.000 | 0.000 | 0.000 | 0.000 | 0.000 | 0.000 | 0.000 |
| 46.7 | A | -0.0113 -0.0039 0.0011 | 0.002 | 0.000 | 0.000 | 0.000 | 0.000 | 0.001 | 0.001 |
| 47.6 | A | -0.0025 0.0030 -0.0064 | 0.000 | 0.000 | 0.000 | 0.000 | 0.000 | 0.000 | 0.000 |
| 47.8 | A | 0.0081 0.0024 0.0018 | 0.001 | 0.000 | 0.000 | 0.000 | 0.000 | 0.000 | 0.000 |
| 48.9 | A | -0.0053 -0.0041 -0.0079 | 0.000 | 0.000 | 0.001 | 0.000 | 0.000 | 0.000 | 0.000 |
| 49.4 | A | -0.0067 -0.0029 -0.0094 | 0.000 | 0.000 | 0.001 | 0.000 | 0.001 | 0.000 | 0.001 |
| 49.8 | A | 0.0102 0.0017 -0.0236 | 0.001 | 0.000 | 0.006 | 0.000 | -0.003 | 0.000 | 0.002 |
| 50.0 | A | 0.0194 0.0020 -0.0006 | 0.004 | 0.000 | 0.000 | 0.000 | 0.000 | 0.000 | 0.001 |
| 51.3 | A | 0.0041 0.0016 -0.0029 | 0.000 | 0.000 | 0.000 | 0.000 | 0.000 | 0.000 | 0.000 |
| 51.8 | A | 0.0012 -0.0028 0.0042 | 0.000 | 0.000 | 0.000 | 0.000 | 0.000 | 0.000 | 0.000 |
| 53.1 | A | 0.0050 -0.0023 -0.0157 | 0.000 | 0.000 | 0.002 | 0.000 | -0.001 | 0.000 | 0.001 |
| 53.6 | A | 0.0064 0.0088 -0.0069 | 0.000 | 0.001 | 0.000 | -0.001 | 0.000 | 0.001 | 0.001 |
| 54.8 | A | 0.0114 0.0017 -0.0014 | 0.001 | 0.000 | 0.000 | 0.000 | 0.000 | 0.000 | 0.000 |
| 58.2 | A | 0.0008 0.0129 -0.0034 | 0.000 | 0.001 | 0.000 | 0.000 | 0.000 | 0.000 | 0.000 |
| 58.7 | A | -0.0032 0.0004 0.0081 | 0.000 | 0.000 | 0.001 | 0.000 | 0.000 | 0.000 | 0.000 |
| 59.6 | A | 0.0074 -0.0074 -0.0019 | 0.000 | 0.000 | 0.000 | 0.000 | 0.000 | 0.000 | 0.000 |
| 59.8 | A | -0.0027 0.0010 -0.0050 | 0.000 | 0.000 | 0.000 | 0.000 | 0.000 | 0.000 | 0.000 |
| 60.9 | A | 0.0103 0.0001 0.0001 | 0.001 | 0.000 | 0.000 | 0.000 | 0.000 | 0.000 | 0.000 |
| 61.5 | A | -0.0037 0.0049 0.0026 | 0.000 | 0.000 | 0.000 | 0.000 | 0.000 | 0.000 | 0.000 |
| 62.4 | A | 0.0181 -0.0016 -0.0055 | 0.002 | 0.000 | 0.000 | 0.000 | -0.001 | 0.000 | 0.001 |
| 64.5 | A | -0.0120 0.0299 -0.0099 | 0.001 | 0.006 | 0.001 | -0.002 | 0.001 | -0.002 | 0.002 |
| 65.6 | A | 0.0046 0.0080 -0.0020 | 0.000 | 0.000 | 0.000 | 0.000 | 0.000 | 0.000 | 0.000 |
| 66.5 | A | -0.0192 0.0214 -0.0045 | 0.002 | 0.003 | 0.000 | -0.001 | 0.001 | -0.003 | 0.002 |
| 67.1 | A | -0.0020 -0.0064 -0.0009 | 0.000 | 0.000 | 0.000 | 0.000 | 0.000 | 0.000 | 0.000 |
| 67.7 | A | 0.0212 0.0074 -0.0019 | 0.003 | 0.000 | 0.000 | 0.000 | 0.000 | 0.001 | 0.001 |
| 69.2 | A | -0.0095 -0.0008 0.0057 | 0.001 | 0.000 | 0.000 | 0.000 | 0.000 | 0.000 | 0.000 |
| 71.0 | A | 0.0064 0.0066 -0.0007 | 0.000 | 0.000 | 0.000 | 0.000 | 0.000 | 0.000 | 0.000 |
| 71.4 | A | -0.0142 -0.0068 0.0047 | 0.001 | 0.000 | 0.000 | 0.000 | 0.000 | 0.001 | 0.000 |
| 71.6 | A | -0.0356 0.0057 -0.0122 | 0.007 | 0.000 | 0.001 | 0.000 | 0.002 | -0.001 | 0.003 |
| 72.1 | A | -0.0246 -0.0008 0.0058 | 0.003 | 0.000 | 0.000 | 0.000 | -0.001 | 0.000 | 0.001 |
| 73.4 | A | 0.0096 0.0175 -0.0114 | 0.000 | 0.002 | 0.001 | -0.001 | -0.001 | 0.001 | 0.001 |
| 75.4 | A | 0.0120 0.0197 -0.0079 | 0.001 | 0.002 | 0.000 | -0.001 | 0.000 | 0.001 | 0.001 |
| 76.2 | A | -0.0069 -0.0088 0.0034 | 0.000 | 0.000 | 0.000 | 0.000 | 0.000 | 0.000 | 0.000 |
| 76.7 | A | 0.0069 -0.0031 -0.0001 | 0.000 | 0.000 | 0.000 | 0.000 | 0.000 | 0.000 | 0.000 |
| 77.9 | A | -0.0553 -0.0167 0.0059 | 0.014 | 0.001 | 0.000 | 0.000 | -0.001 | 0.004 | 0.005 |
| 78.4 | A | 0.0390 -0.0037 0.0026 | 0.007 | 0.000 | 0.000 | 0.000 | 0.000 | -0.001 | 0.002 |
| 79.0 | A | -0.0245 -0.0041 -0.0013 | 0.003 | 0.000 | 0.000 | 0.000 | 0.000 | 0.000 | 0.001 |
| 79.4 | A | -0.0032 0.0060 -0.0033 | 0.000 | 0.000 | 0.000 | 0.000 | 0.000 | 0.000 | 0.000 |
| 82.0 | A | 0.0400 0.0295 -0.0122 | 0.007 | 0.004 | 0.001 | -0.001 | -0.002 | 0.005 | 0.004 |
| 83.4 | A | -0.0051 0.0033 0.0029 | 0.000 | 0.000 | 0.000 | 0.000 | 0.000 | 0.000 | 0.000 |
| 84.9 | A | 0.0111 -0.0011 -0.0023 | 0.000 | 0.000 | 0.000 | 0.000 | 0.000 | 0.000 | 0.000 |
| 86.2 | A | -0.0097 -0.0021 -0.0027 | 0.000 | 0.000 | 0.000 | 0.000 | 0.000 | 0.000 | 0.000 |
| 86.7 | A | 0.0376 -0.0075 0.0205 | 0.005 | 0.000 | 0.002 | -0.001 | 0.003 | -0.001 | 0.002 |
| 88.1 | A | 0.0264 0.0192 0.0132 | 0.002 | 0.001 | 0.001 | 0.001 | 0.001 | 0.002 | 0.001 |
| 88.7 | A | 0.0045 0.0016 -0.0067 | 0.000 | 0.000 | 0.000 | 0.000 | 0.000 | 0.000 | 0.000 |
| 89.1 | A | 0.0092 0.0037 0.0032 | 0.000 | 0.000 | 0.000 | 0.000 | 0.000 | 0.000 | 0.000 |
| 90.9 | A | -0.0192 0.0176 -0.0114 | 0.001 | 0.001 | 0.000 | -0.001 | 0.001 | -0.001 | 0.001 |
| 91.4 | A | 0.0120 -0.0102 0.0134 | 0.000 | 0.000 | 0.001 | 0.000 | 0.001 | 0.000 | 0.000 |
| 92.0 | A | -0.0083 0.0089 -0.0066 | 0.000 | 0.000 | 0.000 | 0.000 | 0.000 | 0.000 | 0.000 |
| 94.8 | A | 0.0113 0.0057 -0.0003 | 0.000 | 0.000 | 0.000 | 0.000 | 0.000 | 0.000 | 0.000 |
| 96.3 | A | -0.0093 0.0566 0.0140 | 0.000 | 0.009 | 0.001 | 0.002 | 0.000 | -0.002 | 0.003 |
| 97.1 | A | 0.0233 0.0263 -0.0091 | 0.002 | 0.002 | 0.000 | -0.001 | -0.001 | 0.002 | 0.001 |
| 98.2 | A | -0.0549 -0.0259 0.0033 | 0.009 | 0.002 | 0.000 | 0.000 | -0.001 | 0.004 | 0.003 |
| 103.0 | A | -0.0434 0.0137 -0.0041 | 0.005 | 0.000 | 0.000 | 0.000 | 0.000 | -0.002 | 0.002 |
| 104.9 | A | -0.1670 -0.0326 -0.0010 | 0.069 | 0.003 | 0.000 | 0.000 | 0.000 | 0.014 | 0.024 |
| 105.8 | A | 0.0564 0.0042 -0.0013 | 0.008 | 0.000 | 0.000 | 0.000 | 0.000 | 0.001 | 0.003 |
| 109.9 | A | -0.0156 -0.0508 -0.0067 | 0.001 | 0.006 | 0.000 | 0.001 | 0.000 | 0.002 | 0.002 |
| 112.2 | A | -0.0310 0.0407 0.0191 | 0.002 | 0.004 | 0.001 | 0.002 | -0.001 | -0.003 | 0.002 |
| 114.1 | A | -0.0430 0.0351 -0.0307 | 0.004 | 0.003 | 0.002 | -0.002 | 0.003 | -0.003 | 0.003 |
| 116.9 | A | 0.0872 -0.0123 -0.0493 | 0.015 | 0.000 | 0.005 | 0.001 | -0.009 | -0.002 | 0.007 |
| 118.6 | A | -0.0209 0.0260 0.0163 | 0.001 | 0.001 | 0.001 | 0.001 | -0.001 | -0.001 | 0.001 |
| 120.1 | A | -0.0540 0.0014 0.0276 | 0.006 | 0.000 | 0.001 | 0.000 | -0.003 | 0.000 | 0.002 |
| 121.5 | A | 0.0993 0.0659 0.0002 | 0.018 | 0.008 | 0.000 | 0.000 | 0.000 | 0.012 | 0.009 |
| 122.8 | A | -0.0831 -0.1341 -0.0072 | 0.013 | 0.033 | 0.000 | 0.002 | 0.001 | 0.020 | 0.015 |
| 129.6 | A | -0.0477 0.0407 0.0057 | 0.004 | 0.003 | 0.000 | 0.000 | 0.000 | -0.003 | 0.002 |
| 131.1 | A | -0.0001 0.0066 -0.0003 | 0.000 | 0.000 | 0.000 | 0.000 | 0.000 | 0.000 | 0.000 |
| 135.1 | A | 0.0041 0.0240 0.0042 | 0.000 | 0.001 | 0.000 | 0.000 | 0.000 | 0.000 | 0.000 |
| 135.6 | A | 0.0043 0.0105 0.0134 | 0.000 | 0.000 | 0.000 | 0.000 | 0.000 | 0.000 | 0.000 |
| 140.7 | A | -0.0367 -0.3128 0.0298 | 0.002 | 0.135 | 0.001 | -0.013 | -0.002 | 0.016 | 0.046 |
| 144.4 | A | 0.0105 0.0225 0.0006 | 0.000 | 0.001 | 0.000 | 0.000 | 0.000 | 0.000 | 0.000 |
| 146.5 | A | -0.1110 0.0005 0.0005 | 0.016 | 0.000 | 0.000 | 0.000 | 0.000 | 0.000 | 0.005 |
| 147.2 | A | 0.2053 -0.0223 0.0081 | 0.053 | 0.001 | 0.000 | 0.000 | 0.002 | -0.006 | 0.018 |
| 148.6 | A | -0.1143 0.0000 -0.0037 | 0.016 | 0.000 | 0.000 | 0.000 | 0.001 | 0.000 | 0.005 |
| 153.1 | A | -0.0223 -0.1155 -0.0239 | 0.001 | 0.016 | 0.001 | 0.003 | 0.001 | 0.003 | 0.006 |
| 153.6 | A | -0.1119 -0.1444 -0.0277 | 0.015 | 0.024 | 0.001 | 0.005 | 0.004 | 0.019 | 0.013 |
| 169.1 | A | 0.4558 -0.0314 0.0282 | 0.199 | 0.001 | 0.001 | -0.001 | 0.012 | -0.014 | 0.067 |
| 178.7 | A | 0.0133 0.0274 0.0063 | 0.000 | 0.001 | 0.000 | 0.000 | 0.000 | 0.000 | 0.000 |
| 179.7 | A | -0.0687 -0.0758 -0.0288 | 0.004 | 0.005 | 0.001 | 0.002 | 0.002 | 0.004 | 0.003 |
| 187.5 | A | -0.9047 -0.0054 0.0590 | 0.636 | 0.000 | 0.003 | 0.000 | -0.041 | 0.004 | 0.213 |
| 187.9 | A | 0.1476 -0.0103 -0.0097 | 0.017 | 0.000 | 0.000 | 0.000 | -0.001 | -0.001 | 0.006 |
| 191.6 | A | 0.1169 -0.0021 -0.0087 | 0.010 | 0.000 | 0.000 | 0.000 | -0.001 | 0.000 | 0.003 |
| 197.5 | A | -0.2753 0.0787 0.0390 | 0.053 | 0.004 | 0.001 | 0.002 | -0.008 | -0.015 | 0.019 |
| 199.3 | A | -0.0633 0.0127 0.0111 | 0.003 | 0.000 | 0.000 | 0.000 | 0.000 | -0.001 | 0.001 |
| 205.4 | A | 0.5548 0.0947 -0.0315 | 0.199 | 0.006 | 0.001 | -0.002 | -0.011 | 0.034 | 0.069 |
| 209.9 | A | -0.0582 0.5340 0.0828 | 0.002 | 0.177 | 0.004 | 0.027 | -0.003 | -0.019 | 0.061 |
| 218.9 | A | -0.1082 -0.1587 -0.0113 | 0.007 | 0.014 | 0.000 | 0.001 | 0.001 | 0.010 | 0.007 |
| 220.6 | A | -0.0548 -0.0476 -0.0030 | 0.002 | 0.001 | 0.000 | 0.000 | 0.000 | 0.001 | 0.001 |
| 225.8 | A | 0.0162 0.0380 0.0031 | 0.000 | 0.001 | 0.000 | 0.000 | 0.000 | 0.000 | 0.000 |
| 244.1 | A | -0.0112 -0.0042 -0.0006 | 0.000 | 0.000 | 0.000 | 0.000 | 0.000 | 0.000 | 0.000 |
| 267.9 | A | 0.3233 -0.3343 -0.1665 | 0.040 | 0.043 | 0.011 | 0.021 | -0.020 | -0.041 | 0.031 |
| 273.1 | A | -0.2289 0.1958 -0.0598 | 0.019 | 0.014 | 0.001 | -0.004 | 0.005 | -0.016 | 0.012 |
| 273.7 | A | -0.1147 0.0961 -0.0073 | 0.005 | 0.003 | 0.000 | 0.000 | 0.000 | -0.004 | 0.003 |
| 277.7 | A | 0.0352 -0.0128 0.0032 | 0.000 | 0.000 | 0.000 | 0.000 | 0.000 | 0.000 | 0.000 |
| 289.1 | A | 0.0367 0.4765 -0.0602 | 0.000 | 0.074 | 0.001 | -0.009 | -0.001 | 0.006 | 0.025 |
| 303.0 | A | -0.3378 -0.0130 -0.2589 | 0.034 | 0.000 | 0.020 | 0.001 | 0.026 | 0.001 | 0.018 |
| 308.3 | A | 0.0480 0.0013 0.0230 | 0.001 | 0.000 | 0.000 | 0.000 | 0.000 | 0.000 | 0.000 |
| 322.7 | A | -0.0054 -0.0649 0.0060 | 0.000 | 0.001 | 0.000 | 0.000 | 0.000 | 0.000 | 0.000 |
| 326.4 | A | -0.0013 -0.4945 0.0867 | 0.000 | 0.063 | 0.002 | -0.011 | 0.000 | 0.000 | 0.022 |
| 370.2 | A | -0.1228 -0.1892 -0.0417 | 0.003 | 0.007 | 0.000 | 0.002 | 0.001 | 0.005 | 0.003 |
| 372.4 | A | -0.2632 -0.4237 -0.0763 | 0.014 | 0.035 | 0.001 | 0.006 | 0.004 | 0.022 | 0.017 |
| 379.1 | A | -0.3503 0.0636 -0.0347 | 0.023 | 0.001 | 0.000 | 0.000 | 0.002 | -0.004 | 0.008 |
| 380.7 | A | 0.3528 -0.1043 0.0368 | 0.023 | 0.002 | 0.000 | -0.001 | 0.002 | -0.007 | 0.009 |
| 383.4 | A | 0.1329 -0.0278 -0.1408 | 0.003 | 0.000 | 0.004 | 0.001 | -0.003 | -0.001 | 0.002 |
| 390.7 | A | -0.0442 -0.2747 0.5626 | 0.000 | 0.014 | 0.057 | -0.028 | -0.004 | 0.002 | 0.024 |
| 2403.1 | A | 0.0112 -0.0029 0.0039 | 0.000 | 0.000 | 0.000 | 0.000 | 0.000 | 0.000 | 0.000 |
| 2404.1 | A | 0.0117 -0.0006 -0.0065 | 0.000 | 0.000 | 0.000 | 0.000 | 0.000 | 0.000 | 0.000 |
| 2404.8 | A | 0.0070 -0.0084 -0.0080 | 0.000 | 0.000 | 0.000 | 0.000 | 0.000 | 0.000 | 0.000 |
| 2405.2 | A | -0.0140 -0.0009 -0.0081 | 0.000 | 0.000 | 0.000 | 0.000 | 0.000 | 0.000 | 0.000 |
| 2405.8 | A | 0.0064 0.0053 -0.0106 | 0.000 | 0.000 | 0.000 | 0.000 | 0.000 | 0.000 | 0.000 |
| 2406.0 | A | 0.0008 -0.0048 0.0177 | 0.000 | 0.000 | 0.000 | 0.000 | 0.000 | 0.000 | 0.000 |
| 2406.6 | A | -0.0055 0.0012 -0.0125 | 0.000 | 0.000 | 0.000 | 0.000 | 0.000 | 0.000 | 0.000 |
| 2406.9 | A | 0.0070 0.0135 0.0043 | 0.000 | 0.000 | 0.000 | 0.000 | 0.000 | 0.000 | 0.000 |
| 2407.5 | A | -0.0025 -0.0042 0.0097 | 0.000 | 0.000 | 0.000 | 0.000 | 0.000 | 0.000 | 0.000 |
| 2409.1 | A | -0.0755 -0.0552 -0.0455 | 0.000 | 0.000 | 0.000 | 0.000 | 0.000 | 0.000 | 0.000 |
| 2409.2 | A | -0.0370 -0.0203 -0.0116 | 0.000 | 0.000 | 0.000 | 0.000 | 0.000 | 0.000 | 0.000 |
| 2411.8 | A | -0.0743 -0.0615 -0.0482 | 0.000 | 0.000 | 0.000 | 0.000 | 0.000 | 0.000 | 0.000 |

The modes at 25i cm⁻¹ (A), 22i cm⁻¹ (A), 7i cm⁻¹ (A), 5 cm⁻¹ (A), 9 cm⁻¹ (A), 10 cm⁻¹ (A), 12 cm⁻¹ (A), 14 cm⁻¹ (A), 15 cm⁻¹ (A), 17 cm⁻¹ (A), 17 cm⁻¹ (A), 19 cm⁻¹ (A), 22 cm⁻¹ (A), 23 cm⁻¹ (A) and 24 cm⁻¹ (A) can't be told from zero, as the noise in the force constants is worth up to 46 cm⁻¹ there.

Since a mode that carries a dipole isn't safely real, the harmonic static permittivity isn't defined. ε∞ and the real modes alone give a mean of 3.41.

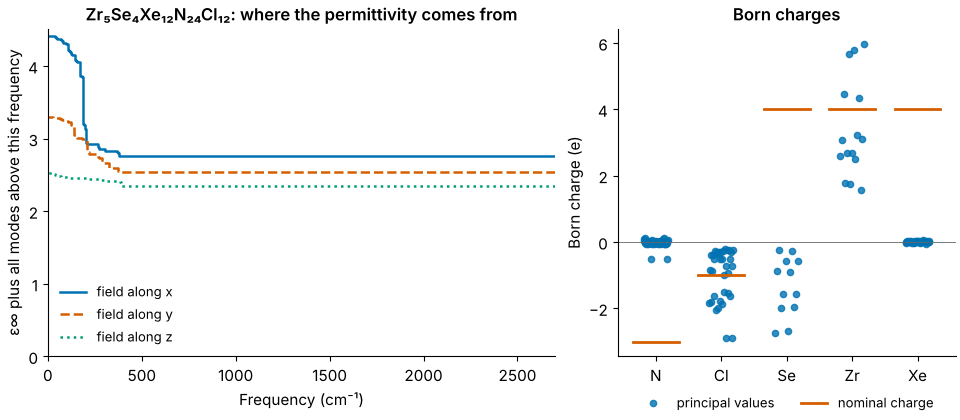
Left: the diagonal entries of the permittivity of polymorph S41 of Zr5Se4Xe12N24Cl12, as ε∞ plus what each real polar mode adds, summed from the highest mode down. Modes that aren't safely real are left out, so they don't reach a static value. Right: the three principal values of the Born charge of each site, by element.

## Longitudinal modes

A long longitudinal wave of polarisation carries its own field, which stiffens it. For a wave along the unit vector q, the dynamical matrix gains 4π(e²/4πε₀) (q·p)(q·p)′/(V q·ε∞·q) between any two polar modes. The table has the polar modes' frequencies in cm⁻¹, in order, without that field and for waves along each axis. A row needn't be one mode throughout, since the field mixes them.

| No field | q along x | q along y | q along z |
| --- | --- | --- | --- |
| 24.9i | 24.9i | 24.8i | 24.8i |
| 21.9i | 21.9i | 21.9i | 21.9i |
| 6.8i | 6.8i | 6.8i | 6.8i |
| 4.9 | 4.9 | 4.9 | 4.9 |
| 8.7 | 8.7 | 8.7 | 8.7 |
| 9.6 | 9.6 | 9.6 | 9.6 |
| 12.2 | 12.2 | 12.2 | 12.2 |
| 14.3 | 14.4 | 14.4 | 14.4 |
| 14.9 | 14.9 | 14.9 | 14.9 |
| 16.7 | 16.7 | 16.7 | 16.7 |
| 17.0 | 17.0 | 17.0 | 17.0 |
| 18.3 | 18.3 | 18.3 | 18.3 |
| 18.6 | 18.6 | 18.6 | 18.6 |
| 19.8 | 19.8 | 19.8 | 19.8 |
| 21.0 | 21.0 | 21.0 | 21.0 |
| 21.7 | 21.7 | 21.7 | 21.7 |
| 21.9 | 21.9 | 21.9 | 21.9 |
| 22.6 | 22.6 | 22.6 | 22.6 |
| 23.3 | 23.3 | 23.3 | 23.4 |
| 23.9 | 23.9 | 23.9 | 23.9 |
| 24.9 | 24.9 | 24.9 | 24.9 |
| 25.8 | 25.8 | 25.8 | 25.8 |
| 26.6 | 26.6 | 26.7 | 26.6 |
| 27.7 | 27.7 | 27.7 | 27.7 |
| 28.2 | 28.2 | 28.2 | 28.2 |
| 29.0 | 29.0 | 29.0 | 29.0 |
| 29.8 | 29.8 | 29.8 | 29.8 |
| 30.3 | 30.3 | 30.3 | 30.3 |
| 30.9 | 30.9 | 30.9 | 30.9 |
| 31.7 | 31.7 | 31.7 | 31.7 |
| 32.2 | 32.2 | 32.2 | 32.2 |
| 33.0 | 33.0 | 33.0 | 33.0 |
| 33.6 | 33.6 | 33.6 | 33.6 |
| 34.2 | 34.2 | 34.2 | 34.2 |
| 35.3 | 35.3 | 35.3 | 35.3 |
| 35.8 | 35.8 | 35.8 | 35.8 |
| 36.0 | 36.0 | 36.1 | 36.0 |
| 36.6 | 36.6 | 36.6 | 36.6 |
| 37.7 | 37.7 | 37.7 | 37.7 |
| 38.4 | 38.4 | 38.4 | 38.4 |
| 39.3 | 39.3 | 39.3 | 39.3 |
| 39.9 | 39.9 | 39.9 | 39.9 |
| 40.3 | 40.3 | 40.3 | 40.3 |
| 41.4 | 41.5 | 41.4 | 41.5 |
| 41.6 | 41.6 | 41.6 | 41.6 |
| 42.6 | 42.6 | 42.6 | 42.6 |
| 42.9 | 42.9 | 42.9 | 42.9 |
| 43.7 | 43.7 | 43.7 | 43.7 |
| 44.1 | 44.1 | 44.1 | 44.2 |
| 44.5 | 44.5 | 44.5 | 44.5 |
| 45.3 | 45.3 | 45.3 | 45.3 |
| 45.6 | 45.6 | 45.6 | 45.6 |
| 46.3 | 46.3 | 46.3 | 46.3 |
| 46.7 | 46.7 | 46.7 | 46.7 |
| 47.6 | 47.6 | 47.6 | 47.6 |
| 47.8 | 47.8 | 47.8 | 47.8 |
| 48.9 | 48.9 | 48.9 | 48.9 |
| 49.4 | 49.4 | 49.4 | 49.4 |
| 49.8 | 49.8 | 49.8 | 49.9 |
| 50.0 | 50.1 | 50.0 | 50.0 |
| 51.3 | 51.3 | 51.3 | 51.3 |
| 51.8 | 51.8 | 51.8 | 51.8 |
| 53.1 | 53.1 | 53.1 | 53.2 |
| 53.6 | 53.6 | 53.6 | 53.6 |
| 54.8 | 54.8 | 54.8 | 54.8 |
| 58.2 | 58.2 | 58.2 | 58.2 |
| 58.7 | 58.7 | 58.7 | 58.7 |
| 59.6 | 59.6 | 59.6 | 59.6 |
| 59.8 | 59.8 | 59.8 | 59.8 |
| 60.9 | 60.9 | 60.9 | 60.9 |
| 61.5 | 61.5 | 61.5 | 61.5 |
| 62.4 | 62.4 | 62.4 | 62.4 |
| 64.5 | 64.5 | 64.6 | 64.5 |
| 65.6 | 65.6 | 65.6 | 65.6 |
| 66.5 | 66.5 | 66.5 | 66.5 |
| 67.1 | 67.1 | 67.1 | 67.1 |
| 67.7 | 67.8 | 67.7 | 67.7 |
| 69.2 | 69.2 | 69.2 | 69.2 |
| 71.0 | 71.0 | 71.0 | 71.0 |
| 71.4 | 71.4 | 71.4 | 71.4 |
| 71.6 | 71.7 | 71.6 | 71.6 |
| 72.1 | 72.2 | 72.1 | 72.1 |
| 73.4 | 73.4 | 73.4 | 73.4 |
| 75.4 | 75.5 | 75.5 | 75.5 |
| 76.2 | 76.2 | 76.2 | 76.2 |
| 76.7 | 76.7 | 76.7 | 76.7 |
| 77.9 | 78.0 | 77.9 | 77.9 |
| 78.4 | 78.5 | 78.4 | 78.4 |
| 79.0 | 79.0 | 79.0 | 79.0 |
| 79.4 | 79.4 | 79.4 | 79.4 |
| 82.0 | 82.1 | 82.1 | 82.0 |
| 83.4 | 83.4 | 83.4 | 83.4 |
| 84.9 | 84.9 | 84.9 | 84.9 |
| 86.2 | 86.2 | 86.2 | 86.2 |
| 86.7 | 86.7 | 86.7 | 86.7 |
| 88.1 | 88.1 | 88.1 | 88.1 |
| 88.7 | 88.7 | 88.7 | 88.7 |
| 89.1 | 89.1 | 89.1 | 89.1 |
| 90.9 | 90.9 | 90.9 | 90.9 |
| 91.4 | 91.4 | 91.4 | 91.4 |
| 92.0 | 92.0 | 92.0 | 92.0 |
| 94.8 | 94.8 | 94.8 | 94.8 |
| 96.3 | 96.3 | 96.5 | 96.3 |
| 97.1 | 97.1 | 97.1 | 97.1 |
| 98.2 | 98.3 | 98.3 | 98.2 |
| 103.0 | 103.0 | 103.0 | 103.0 |
| 104.9 | 105.4 | 104.9 | 104.9 |
| 105.8 | 106.0 | 105.8 | 105.8 |
| 109.9 | 109.9 | 110.0 | 109.9 |
| 112.2 | 112.2 | 112.2 | 112.2 |
| 114.1 | 114.1 | 114.1 | 114.1 |
| 116.9 | 117.0 | 116.9 | 117.0 |
| 118.6 | 118.6 | 118.6 | 118.6 |
| 120.1 | 120.2 | 120.1 | 120.2 |
| 121.5 | 121.7 | 121.6 | 121.5 |
| 122.8 | 123.0 | 123.4 | 122.8 |
| 129.6 | 129.7 | 129.7 | 129.6 |
| 131.1 | 131.1 | 131.1 | 131.1 |
| 135.1 | 135.1 | 135.1 | 135.1 |
| 135.6 | 135.6 | 135.6 | 135.6 |
| 140.7 | 140.7 | 143.4 | 140.7 |
| 144.4 | 144.4 | 144.5 | 144.4 |
| 146.5 | 146.6 | 146.5 | 146.5 |
| 147.2 | 147.8 | 147.3 | 147.2 |
| 148.6 | 148.9 | 148.6 | 148.6 |
| 153.1 | 153.2 | 153.3 | 153.2 |
| 153.6 | 153.8 | 154.6 | 153.6 |
| 169.1 | 171.3 | 169.1 | 169.1 |
| 178.7 | 178.7 | 178.7 | 178.7 |
| 179.7 | 179.7 | 179.8 | 179.7 |
| 187.5 | 187.9 | 187.5 | 187.6 |
| 187.9 | 191.5 | 187.9 | 187.9 |
| 191.6 | 195.8 | 191.6 | 191.6 |
| 197.5 | 199.2 | 197.6 | 197.6 |
| 199.3 | 200.5 | 199.3 | 199.3 |
| 205.4 | 209.9 | 205.5 | 205.5 |
| 209.9 | 218.2 | 215.5 | 210.1 |
| 218.9 | 220.4 | 220.1 | 218.9 |
| 220.6 | 225.5 | 220.9 | 220.6 |
| 225.8 | 226.2 | 225.8 | 225.8 |
| 244.1 | 244.1 | 244.1 | 244.1 |
| 267.9 | 269.8 | 269.5 | 268.5 |
| 273.1 | 273.5 | 273.5 | 273.2 |
| 273.7 | 275.7 | 274.3 | 273.7 |
| 277.7 | 277.8 | 277.7 | 277.7 |
| 289.1 | 289.2 | 293.6 | 289.2 |
| 303.0 | 305.6 | 303.0 | 304.3 |
| 308.3 | 308.4 | 308.3 | 308.4 |
| 322.7 | 322.7 | 322.7 | 322.7 |
| 326.4 | 326.4 | 331.0 | 326.5 |
| 370.2 | 370.3 | 370.4 | 370.2 |
| 372.4 | 373.2 | 375.6 | 372.5 |
| 379.1 | 379.7 | 379.2 | 379.1 |
| 380.7 | 382.9 | 381.0 | 380.7 |
| 383.4 | 385.2 | 383.4 | 383.6 |
| 390.7 | 390.8 | 392.3 | 395.6 |
| 2403.1 | 2403.1 | 2403.1 | 2403.1 |
| 2404.1 | 2404.1 | 2404.1 | 2404.1 |
| 2404.8 | 2404.8 | 2404.8 | 2404.8 |
| 2405.2 | 2405.2 | 2405.2 | 2405.2 |
| 2405.8 | 2405.8 | 2405.8 | 2405.8 |
| 2406.0 | 2406.0 | 2406.0 | 2406.0 |
| 2406.6 | 2406.6 | 2406.6 | 2406.6 |
| 2406.9 | 2406.9 | 2406.9 | 2406.9 |
| 2407.5 | 2407.5 | 2407.5 | 2407.5 |
| 2409.1 | 2409.1 | 2409.1 | 2409.1 |
| 2409.2 | 2409.2 | 2409.2 | 2409.2 |
| 2411.8 | 2411.8 | 2411.8 | 2411.8 |

Over all directions the highest polar vibration reaches 2412 cm⁻¹, against 2412 without the field.

## Error bars

The mean of ε∞ is 2.55 ± 0.01. Worked out again, it changes by 0.004 with ε∞ raised by the program's estimate of its error.

The error bars are numerical, and rounded up. They leave out the functional's own error, which is usually the larger, and all effects of temperature.

```
Our DFT code, r²SCAN, ε∞ and the Born charges: 57 atoms (P1 at rest), 2×2×2 k-points, 500 eV, 8 s on one NVIDIA H100 GPU
```

## Limits

The static value is harmonic, at 0 K and fixed cell shape, and leaves out any conduction by ions or electrons.
